# Isotope shifts of the vibrations: KRbTa3AuO9, polymorph F1

The nominal charges in KRbTa3AuO9 are K +1, Rb +1, Ta +5, Au +1 and O -2.

## Ordering F1-1 (P-1)

It stands for 68% of the polymorph at 300 K. Its modes are its own, so what follows isn't averaged with other orderings.

The modes are from r²SCAN+rVV10, in our DFT code.

Changing an isotope changes the masses and leaves the force constants alone, so the shifts show which atoms each line belongs to. The dynamical matrix was built again from the force constants that were calculated for the vibrations at Γ, with each of the elements below in turn given another mass, and modes were paired by the overlap of their eigenvectors. A star marks a pair whose squared overlap is under 0.7, where the new mass mixes neighbouring modes and the shift means little. The masses are physical constants.

| Element | Usual mass (amu) | Substituted mass (amu) |
| --- | --- | --- |
| O | 15.999 | 17.999 |
| K | 39.098 | 40.962 |
| Rb | 85.468 | 86.909 |

| cm⁻¹ | Symmetry | O's share (%), and shift with ¹⁸O (cm⁻¹) | K's share (%), and shift with ⁴¹K (cm⁻¹) | Rb's share (%), and shift with ⁸⁷Rb (cm⁻¹) |
| --- | --- | --- | --- | --- |
| 39.1 | Au | 16, -0.39 | 5, -0.05 | 31, -0.10 |
| 41.6 | Ag | 6, -0.17 | 3, -0.03 | 68, -0.24 |
| 43.5 | Ag | 8, -0.21 | 7, -0.08 | 28, -0.10 |
| 44.9 | Au | 8, -0.24 | 2, -0.03 | 57, -0.21 |
| 47.9 | Ag | 18, -0.52 | 2, -0.03 | 28, -0.11 |
| 50.8 | Ag | 5, -0.16 | 6, -0.08 | 51, -0.22 |
| 51.8 | Au | 10, -0.33 | 2, -0.02 | 22, -0.10 |
| 57.9 | Au | 6, -0.23 | 2, -0.02 | 66, -0.32 |
| 60.8 | Ag | 7, -0.25 | 1, -0.02 | 37, -0.19 |
| 63.3 | Ag | 7, -0.27 | 5, -0.08 | 14, -0.07 |
| 67.8 | Au | 3, -0.13 | 3, -0.05 | 75, -0.43 |
| 69.9 | Au | 7, -0.31 | 4, -0.06 | 13, -0.07 |
| 70.8 | Ag | 6, -0.28 | 6, -0.10 | 24, -0.14 |
| 72.9 | Ag | 3, -0.13 | 3, -0.06 | 13, -0.08 |
| 73.7 | Au | 3, -0.14 | 1, -0.03 | 13, -0.08 |
| 75.2 | Au | 4, -0.17 | 1, -0.03 | 4, -0.02 |
| 76.1 | Ag | 12, -0.56 | 7, -0.13 | 7, -0.05 |
| 81.3 | Ag | 6, -0.31 | 3, -0.06 | 10, -0.08 |
| 82.4 | Au | 8, -0.40 | 4, -0.10 | 11, -0.07 |
| 83.2 | Au | 10, -0.51 | 11, -0.21 | 12, -0.08 |
| 84.0 | Ag | 8, -0.41 | 4, -0.08 | 51, -0.35 |
| 84.9 | Ag | 10, -0.52 | 2, -0.05 | 28, -0.20 |
| 91.3 | Au | 11, -0.62 | 14, -0.32 | 48, -0.37 |
| 92.1 | Ag | 12, -0.74 | 19, -0.43 | 2, -0.02 |
| 96.0 | Ag | 15, -0.96 | 6, -0.15 | 48, -0.39 |
| 97.4 | Au | 6, -0.42 | 69, -1.61 | 4, -0.03 |
| 98.3 | Ag | 11, -0.69 | 33, -0.88 | 13, -0.11 |
| 99.8 | Au | 6, -0.39 | 5, -0.09 | 15, -0.12 |
| 100.6 | Ag | 4, -0.26 | 34, -0.70 | 17, -0.15 |
| 101.0 | Au | 7, -0.43 | 21, -0.54 | 22, -0.19 |
| 104.3 | Ag | 7, -0.48 | 29, -0.74 | 6, -0.05 |
| 106.5 | Au | 8, -0.57 | 36, -0.84 | 18, -0.17 |
| 107.4 | Ag | 7, -0.52 | 6, -0.14 | 14, -0.12 |
| 108.7 | Au | 9, -0.60 | 12, -0.31 | 24, -0.20 |
| 110.7 | Ag | 11, -0.76 | 44, -1.13 | 11, -0.10 |
| 114.1 | Ag | 11, -0.78 | 35, -0.85 | 20, -0.19 |
| 114.5 | Au | 9, -0.73 | 49, -1.31 | 19, -0.18 |
| 118.8 | Ag | 18, -1.34 | 7, -0.19 | 7, -0.06 |
| 119.2 | Au | 13, -1.12 | 9, -0.23 | 8, -0.08 |
| 123.7 | Au | 33, -2.41 | 9, -0.25 | 13, -0.14 |
| 123.8 | Ag | 17, -1.38 | 31, -0.87 | 9, -0.10 |
| 125.3 | Ag | 26, -2.09 | 14, -0.40 | 17, -0.17 |
| 126.5 | Au | 14, -1.16 | 18, -0.50 | 42, -0.44 |
| 132.0 | Au | 36, -2.88 | 15, -0.47 | 11, -0.12 |
| 132.1 | Ag | 30, -2.28 | 8, -0.22 | 6, -0.07 |
| 136.9 | Au | 20, -1.71 | 27, -0.97 | 10, -0.11 |
| 139.7 | Ag | 36, -3.31 | 7, -0.22 | 25, -0.29 |
| 142.0 | Ag | 49, -3.90 | 25, -0.87 | 5, -0.06 |
| 144.8 | Au | 24, -2.27 | 54, -1.72 | 5, -0.06 |
| 147.5 | Au | 35, -2.66 | 33, -1.13 | 2, -0.02 |
| 148.0 | Ag | 39, -3.40 | 8, -0.29 | 3, -0.04 |
| 154.1 | Ag | 16, -1.54 | 36, -1.29 | 2, -0.03 |
| 159.4 | Ag | 54, -5.06 | 26, -1.03 | 3, -0.04 |
| 160.8 | Au | 26, -2.35 | 9, -0.38 | 3, -0.04 |
| 164.4 | Ag | 22, -2.11 | 18, -0.68 | 6, -0.09 |
| 165.5 | Au | 38, -4.06 | 14, -0.60 | 7, -0.10 |
| 169.6 | Au | 23, -2.83 | 33, -1.26 | 1, -0.02 |
| 169.7 | Ag | 25, -2.48 | 22, -0.88 | 1, -0.01 |
| 171.8 | Au | 32, -3.19 | 12, -0.47 | 2, -0.02 |
| 174.1 | Ag | 20, -2.21 | 35, -1.34 | 1, -0.01 |
| 175.2 | Au | 43, -4.44 | 6, -0.22 | 1, -0.02 |
| 178.7 | Ag | 36, -3.81 | 11, -0.39 | 4, -0.06 |
| 180.6 | Au | 27, -3.67 | 34, -1.42 | 2, -0.03 |
| 184.6 | Au | 34, -3.77* | 15, -0.57 | 1, -0.01 |
| 188.4 | Ag | 44, -5.25 | 10, -0.40 | 2, -0.03 |
| 190.3 | Au | 52, -4.62 | 14, -0.57 | 1, -0.01 |
| 194.9 | Ag | 36, -4.31 | 30, -1.47 | 2, -0.04 |
| 200.5 | Au | 25, -2.74* | 22, -0.94 | 2, -0.03 |
| 201.2 | Ag | 48, -6.53* | 12, -0.67 | 1, -0.02 |
| 202.5 | Ag | 40, -3.60* | 21, -0.65 | 2, -0.04 |
| 202.7 | Au | 45, -6.14* | 4, -0.14 | 1, -0.02 |
| 211.2 | Ag | 58, -7.35 | 2, -0.09 | 2, -0.03 |
| 214.0 | Au | 53, -7.69 | 1, -0.06 | 0, -0.01 |
| 219.2 | Au | 68, -8.56 | 1, -0.05 | 0, -0.01 |
| 219.3 | Ag | 77, -9.45 | 5, -0.23 | 0, -0.01 |
| 223.5 | Au | 66, -8.32 | 2, -0.08 | 1, -0.02 |
| 224.8 | Ag | 61, -8.03 | 2, -0.09 | 1, -0.03 |
| 226.7 | Au | 59, -7.65 | 1, -0.03 | 1, -0.01 |
| 229.0 | Ag | 44, -6.46* | 2, -0.10 | 1, -0.01 |
| 231.3 | Ag | 47, -6.31* | 1, -0.03 | 0, 0.00 |
| 233.7 | Au | 69, -8.69 | 2, -0.10 | 1, -0.02 |
| 237.3 | Ag | 58, -7.62 | 2, -0.08 | 2, -0.04 |
| 237.6 | Au | 85, -11.41 | 2, -0.12 | 1, -0.02 |
| 245.3 | Au | 51, -6.89 | 1, -0.07 | 0, -0.01 |
| 246.7 | Ag | 71, -10.11 | 2, -0.13 | 1, -0.01 |
| 252.2 | Ag | 66, -9.48 | 1, -0.06 | 1, -0.02 |
| 253.2 | Au | 64, -9.37 | 1, -0.07 | 0, 0.00 |
| 257.2 | Au | 73, -10.57 | 0, -0.02 | 0, -0.01 |
| 261.4 | Au | 68, -9.44 | 1, -0.04 | 1, -0.02 |
| 265.7 | Ag | 65, -8.84 | 1, -0.06 | 0, 0.00 |
| 267.9 | Ag | 77, -12.01 | 0, -0.01 | 1, -0.03 |
| 269.4 | Au | 88, -13.22 | 2, -0.12 | 1, -0.01 |
| 270.8 | Ag | 83, -12.09 | 1, -0.07 | 0, -0.01 |
| 276.2 | Au | 90, -14.01 | 0, -0.02 | 1, -0.01 |
| 281.1 | Au | 88, -13.82 | 1, -0.07 | 0, -0.01 |
| 287.1 | Au | 91, -14.86 | 1, -0.04 | 0, -0.01 |
| 288.2 | Ag | 95, -15.62 | 1, -0.05 | 0, -0.01 |
| 293.2 | Ag | 84, -14.25 | 0, -0.03 | 0, -0.01 |
| 299.6 | Au | 90, -15.33 | 0, -0.02 | 0, -0.01 |
| 299.9 | Ag | 91, -15.42 | 0, -0.03 | 0, 0.00 |
| 304.3 | Ag | 88, -15.37 | 0, 0.00 | 0, -0.01 |
| 305.2 | Au | 91, -15.78 | 0, -0.02 | 0, -0.01 |
| 313.0 | Ag | 82, -14.08 | 0, -0.03 | 0, 0.00 |
| 315.4 | Au | 92, -16.43 | 0, -0.02 | 0, 0.00 |
| 323.8 | Ag | 88, -16.11 | 1, -0.06 | 0, -0.01 |
| 326.1 | Ag | 90, -16.45 | 0, -0.03 | 0, -0.01 |
| 327.7 | Au | 90, -16.86 | 1, -0.05 | 0, 0.00 |
| 340.9 | Au | 92, -17.85 | 0, -0.02 | 0, -0.01 |
| 346.0 | Ag | 80, -15.64 | 0, -0.02 | 0, 0.00 |
| 350.6 | Au | 86, -17.28 | 1, -0.06 | 0, -0.01 |
| 353.3 | Ag | 96, -19.47 | 0, -0.01 | 0, 0.00 |
| 355.8 | Au | 94, -18.86 | 0, -0.01 | 0, 0.00 |
| 362.2 | Ag | 95, -19.65 | 0, -0.01 | 0, 0.00 |
| 371.2 | Au | 94, -19.81 | 0, 0.00 | 0, 0.00 |
| 371.8 | Ag | 95, -20.00 | 0, -0.01 | 0, 0.00 |
| 380.1 | Ag | 92, -19.89 | 0, -0.01 | 0, 0.00 |
| 387.7 | Au | 91, -20.18 | 0, -0.03 | 0, 0.00 |
| 396.0 | Au | 91, -20.49 | 0, -0.01 | 0, 0.00 |
| 402.1 | Ag | 95, -21.83 | 0, 0.00 | 0, 0.00 |
| 407.3 | Au | 88, -20.42 | 0, -0.01 | 0, 0.00 |
| 418.1 | Ag | 92, -21.43* | 0, -0.01 | 0, 0.00 |
| 418.5 | Ag | 95, -23.20* | 0, -0.01 | 0, 0.00 |
| 429.8 | Au | 97, -23.74 | 0, 0.00 | 0, 0.00 |
| 434.2 | Au | 98, -24.24 | 0, 0.00 | 0, 0.00 |
| 441.7 | Au | 94, -23.53 | 0, 0.00 | 0, 0.00 |
| 442.3 | Ag | 96, -24.26 | 0, 0.00 | 0, 0.00 |
| 453.1 | Ag | 97, -25.24 | 0, -0.01 | 0, 0.00 |
| 457.4 | Au | 99, -25.79 | 0, -0.01 | 0, 0.00 |
| 461.2 | Ag | 95, -25.14 | 0, 0.00 | 0, 0.00 |
| 464.7 | Au | 94, -24.95 | 0, -0.01 | 0, 0.00 |
| 475.2 | Au | 93, -25.20 | 0, 0.00 | 0, 0.00 |
| 479.4 | Ag | 96, -26.38 | 0, 0.00 | 0, 0.00 |
| 480.0 | Ag | 96, -26.29 | 0, 0.00 | 0, 0.00 |
| 486.1 | Au | 94, -26.35 | 0, 0.00 | 0, 0.00 |
| 489.7 | Ag | 96, -26.85 | 0, 0.00 | 0, 0.00 |
| 493.6 | Au | 95, -26.66 | 0, -0.01 | 0, 0.00 |
| 496.5 | Ag | 97, -27.38 | 0, 0.00 | 0, 0.00 |
| 527.9 | Ag | 94, -28.42 | 0, -0.01 | 0, 0.00 |
| 529.2 | Au | 96, -28.86 | 0, 0.00 | 0, 0.00 |
| 534.5 | Au | 97, -29.75 | 0, -0.01 | 0, 0.00 |
| 537.6 | Ag | 97, -29.89 | 0, -0.01 | 0, 0.00 |
| 546.2 | Au | 93, -28.79 | 0, -0.01 | 0, 0.00 |
| 551.5 | Ag | 96, -30.29 | 0, -0.01 | 0, 0.00 |
| 569.6 | Au | 97, -31.47 | 0, -0.01 | 0, 0.00 |
| 579.7 | Au | 96, -31.86 | 0, 0.00 | 0, 0.00 |
| 581.6 | Ag | 96, -31.91 | 0, 0.00 | 0, 0.00 |
| 586.4 | Ag | 95, -31.67 | 0, 0.00 | 0, 0.00 |
| 587.7 | Au | 96, -32.37 | 0, 0.00 | 0, 0.00 |
| 598.8 | Ag | 99, -33.72 | 0, 0.00 | 0, 0.00 |
| 598.8 | Au | 97, -33.12 | 0, 0.00 | 0, 0.00 |
| 601.7 | Au | 98, -33.60 | 0, 0.00 | 0, 0.00 |
| 602.1 | Ag | 96, -32.92 | 0, 0.00 | 0, 0.00 |
| 611.0 | Ag | 98, -34.04 | 0, 0.00 | 0, 0.00 |
| 620.7 | Ag | 98, -34.91 | 0, 0.00 | 0, 0.00 |
| 628.3 | Au | 97, -34.84 | 0, 0.00 | 0, 0.00 |
| 640.2 | Au | 98, -35.86 | 0, 0.00 | 0, 0.00 |
| 644.3 | Ag | 97, -35.89 | 0, 0.00 | 0, 0.00 |
| 658.5 | Au | 98, -36.72 | 0, 0.00 | 0, 0.00 |
| 663.7 | Ag | 97, -36.94 | 0, 0.00 | 0, 0.00 |
| 682.1 | Au | 97, -37.63 | 0, -0.01 | 0, 0.00 |
| 698.9 | Ag | 97, -38.57 | 0, 0.00 | 0, 0.00 |
| 714.4 | Ag | 96, -39.16 | 0, -0.01 | 0, 0.00 |
| 755.9 | Ag | 95, -41.10 | 0, -0.01 | 0, 0.00 |
| 765.7 | Au | 94, -41.28 | 0, 0.00 | 0, 0.00 |
| 805.5 | Au | 92, -42.51 | 0, -0.01 | 0, 0.00 |
| 813.0 | Au | 95, -43.85 | 0, 0.00 | 0, 0.00 |
| 821.5 | Ag | 94, -44.20 | 0, 0.00 | 0, 0.00 |
| 850.2 | Au | 99, -48.09 | 0, 0.00 | 0, 0.00 |
| 855.8 | Ag | 95, -46.85 | 0, -0.01 | 0, 0.00 |
| 859.4 | Ag | 96, -46.54 | 0, 0.00 | 0, 0.00 |
| 860.4 | Au | 99, -48.58 | 0, 0.00 | 0, 0.00 |
| 872.2 | Ag | 98, -48.59 | 0, 0.00 | 0, 0.00 |
| 884.4 | Au | 98, -49.50 | 0, 0.00 | 0, 0.00 |
| 912.2 | Au | 97, -50.40 | 0, 0.00 | 0, 0.00 |
| 927.1 | Ag | 99, -52.31 | 0, 0.00 | 0, 0.00 |
| 941.9 | Au | 98, -52.51 | 0, 0.00 | 0, 0.00 |
| 951.4 | Ag | 98, -53.05 | 0, 0.00 | 0, 0.00 |

For a small change of mass, or a mode that the element dominates, and unless the mode mixes with a near one of its own symmetry, a shift is close to ω[√(1 − s(1 − m/m′)) − 1], where m and m′ are the two masses and s is the element's share of the kinetic energy. That is exact for a diatomic molecule, and for any mode to first order in the change of mass. For the mode at 951 cm⁻¹ (Ag) with ¹⁸O that is 951.4 × [√(1 − 0.976 × 0.1111) − 1] = -53.07 cm⁻¹, against -53.05 from the whole matrix. The shifts are harmonic, and leave out the change of volume and the disorder of a mixture of isotopes.

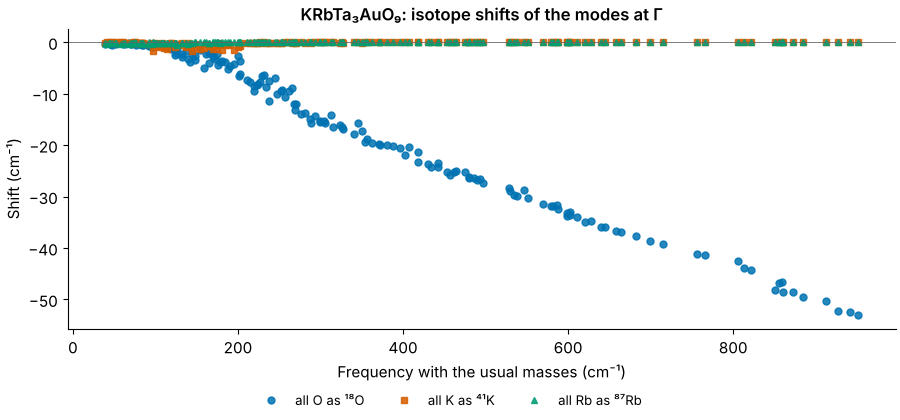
How far each real mode at Γ of ordering F1-1 (P-1) moves when all atoms of one element are given another isotope's mass.

## Ordering F1-8 (P1)

It stands for 28% of the polymorph at 300 K. Its modes are its own, so what follows isn't averaged with other orderings.

The modes are from r²SCAN+rVV10, in our DFT code.

Changing an isotope changes the masses and leaves the force constants alone, so the shifts show which atoms each line belongs to. The dynamical matrix was built again from the force constants that were calculated for the vibrations at Γ, with each of the elements below in turn given another mass, and modes were paired by the overlap of their eigenvectors. A star marks a pair whose squared overlap is under 0.7, where the new mass mixes neighbouring modes and the shift means little. The masses are physical constants.

| Element | Usual mass (amu) | Substituted mass (amu) |
| --- | --- | --- |
| O | 15.999 | 17.999 |
| K | 39.098 | 40.962 |
| Rb | 85.468 | 86.909 |

| cm⁻¹ | Symmetry | O's share (%), and shift with ¹⁸O (cm⁻¹) | K's share (%), and shift with ⁴¹K (cm⁻¹) | Rb's share (%), and shift with ⁸⁷Rb (cm⁻¹) |
| --- | --- | --- | --- | --- |
| 34.1 | A | 11, -0.24 | 4, -0.04 | 63, -0.18 |
| 38.5 | A | 9, -0.23 | 3, -0.03 | 65, -0.21 |
| 42.6 | A | 10, -0.26 | 3, -0.03 | 42, -0.15 |
| 44.2 | A | 9, -0.25 | 10, -0.10 | 8, -0.03 |
| 48.1 | A | 14, -0.42 | 4, -0.04 | 44, -0.18 |
| 50.8 | A | 9, -0.28 | 1, -0.02 | 32, -0.14 |
| 52.7 | A | 12, -0.41 | 5, -0.06 | 8, -0.04 |
| 59.7 | A | 7, -0.27 | 2, -0.03 | 49, -0.24 |
| 62.5 | A | 6, -0.24 | 3, -0.05 | 29, -0.16 |
| 64.3 | A | 5, -0.18 | 8, -0.13 | 63, -0.34 |
| 68.3 | A | 7, -0.31 | 3, -0.06 | 21, -0.13 |
| 68.4 | A | 6, -0.27 | 11, -0.18 | 20, -0.10 |
| 70.6 | A | 6, -0.29 | 6, -0.10 | 22, -0.13 |
| 72.6 | A | 3, -0.14 | 2, -0.03 | 13, -0.08 |
| 74.6 | A | 4, -0.19 | 4, -0.09 | 4, -0.03 |
| 75.0 | A | 6, -0.29 | 3, -0.05 | 13, -0.08 |
| 77.1 | A | 6, -0.31 | 29, -0.52 | 6, -0.04 |
| 80.5 | A | 7, -0.35 | 9, -0.17 | 30, -0.21 |
| 81.4 | A | 6, -0.30 | 5, -0.10 | 6, -0.04 |
| 83.4 | A | 6, -0.32 | 16, -0.34 | 24, -0.18 |
| 83.7 | A | 8, -0.41 | 4, -0.09 | 26, -0.18 |
| 85.3 | A | 7, -0.38 | 10, -0.18 | 56, -0.39 |
| 87.3 | A | 11, -0.58 | 16, -0.30 | 30, -0.22 |
| 90.4 | A | 10, -0.59 | 14, -0.30 | 18, -0.14 |
| 95.0 | A | 6, -0.39 | 37, -0.88 | 18, -0.14 |
| 96.4 | A | 11, -0.72 | 29, -0.69 | 15, -0.12 |
| 98.6 | A | 13, -0.80 | 7, -0.18 | 34, -0.29 |
| 99.0 | A | 6, -0.43 | 19, -0.40 | 20, -0.16 |
| 99.8 | A | 8, -0.48 | 9, -0.20 | 21, -0.17 |
| 102.6 | A | 9, -0.67 | 25, -0.66 | 6, -0.06 |
| 103.0 | A | 12, -0.70 | 26, -0.60 | 13, -0.11 |
| 106.0 | A | 8, -0.54 | 12, -0.34 | 8, -0.07 |
| 106.8 | A | 7, -0.50 | 18, -0.35 | 8, -0.07 |
| 109.2 | A | 12, -0.86 | 36, -0.92 | 21, -0.19 |
| 112.1 | A | 18, -1.29 | 27, -0.85 | 19, -0.19 |
| 114.1 | A | 12, -0.97 | 44, -1.02 | 17, -0.15 |
| 115.8 | A | 18, -1.28 | 14, -0.41 | 13, -0.12 |
| 120.1 | A | 10, -0.75 | 11, -0.35 | 7, -0.07 |
| 120.4 | A | 20, -1.69 | 5, -0.15 | 13, -0.13 |
| 121.8 | A | 19, -1.37 | 22, -0.60 | 14, -0.14 |
| 125.5 | A | 16, -1.39 | 13, -0.37 | 41, -0.42 |
| 127.6 | A | 24, -1.98 | 27, -1.09* | 9, -0.10 |
| 128.3 | A | 21, -1.61 | 38, -0.83* | 10, -0.10 |
| 130.5 | A | 37, -2.79 | 10, -0.29 | 3, -0.04 |
| 133.9 | A | 34, -2.80 | 20, -0.67 | 15, -0.16 |
| 137.9 | A | 19, -2.33 | 34, -1.24 | 18, -0.21 |
| 140.6 | A | 44, -3.29 | 23, -0.79 | 5, -0.06 |
| 142.3 | A | 31, -2.57 | 37, -1.13 | 9, -0.10 |
| 145.7 | A | 19, -1.33 | 44, -1.69 | 6, -0.08 |
| 146.5 | A | 41, -3.70 | 19, -0.39 | 5, -0.06 |
| 149.0 | A | 35, -3.16 | 19, -0.66 | 13, -0.17 |
| 152.2 | A | 22, -2.22 | 31, -1.18 | 15, -0.19 |
| 156.7 | A | 38, -3.33 | 28, -1.06 | 2, -0.03 |
| 160.0 | A | 26, -2.71 | 31, -1.13 | 18, -0.24 |
| 162.1 | A | 30, -2.88 | 21, -0.79 | 2, -0.02 |
| 164.7 | A | 29, -2.90 | 31, -1.19 | 6, -0.08 |
| 166.0 | A | 19, -2.03 | 11, -0.43 | 4, -0.06 |
| 168.8 | A | 21, -2.73* | 22, -0.85 | 1, -0.02 |
| 170.3 | A | 32, -2.89* | 12, -0.45 | 3, -0.05 |
| 171.2 | A | 30, -3.10* | 20, -0.74 | 1, -0.01 |
| 173.5 | A | 27, -2.64 | 26, -0.98 | 2, -0.02 |
| 175.9 | A | 37, -3.66 | 13, -0.45 | 3, -0.04 |
| 179.3 | A | 32, -3.50 | 16, -0.61 | 2, -0.04 |
| 182.5 | A | 53, -5.69 | 9, -0.38 | 3, -0.05 |
| 185.1 | A | 28, -3.34 | 14, -0.60 | 4, -0.06 |
| 186.4 | A | 37, -3.61 | 27, -0.98 | 4, -0.06 |
| 189.9 | A | 48, -5.40 | 10, -0.42 | 2, -0.02 |
| 197.0 | A | 36, -4.70 | 5, -0.22 | 2, -0.04 |
| 199.9 | A | 46, -5.60* | 8, -0.32 | 2, -0.03 |
| 200.9 | A | 49, -5.99 | 1, -0.05 | 2, -0.03 |
| 201.2 | A | 53, -5.70* | 5, -0.20 | 1, -0.01 |
| 209.7 | A | 60, -7.63 | 2, -0.08 | 1, -0.03 |
| 214.3 | A | 60, -8.00 | 1, -0.06 | 0, 0.00 |
| 217.9 | A | 75, -9.32 | 4, -0.19 | 0, 0.00 |
| 220.1 | A | 66, -8.48 | 1, -0.05 | 1, -0.01 |
| 223.1 | A | 61, -8.11* | 3, -0.14 | 1, -0.02 |
| 224.1 | A | 61, -8.08 | 2, -0.09 | 2, -0.03 |
| 226.0 | A | 67, -8.14 | 1, -0.06 | 1, -0.01 |
| 228.4 | A | 41, -5.45* | 2, -0.09 | 0, -0.01 |
| 230.8 | A | 49, -8.61* | 1, -0.04 | 0, 0.00 |
| 233.0 | A | 59, -6.46* | 2, -0.11 | 0, -0.01 |
| 235.2 | A | 74, -10.38* | 3, -0.14 | 0, -0.01 |
| 236.4 | A | 72, -8.65* | 1, -0.07 | 1, -0.03 |
| 244.9 | A | 50, -6.79 | 2, -0.10 | 0, -0.01 |
| 245.9 | A | 67, -9.79 | 2, -0.12 | 1, -0.01 |
| 250.3 | A | 68, -9.78 | 1, -0.07 | 1, -0.01 |
| 252.1 | A | 66, -9.51 | 1, -0.07 | 0, -0.01 |
| 254.6 | A | 71, -9.93 | 1, -0.03 | 0, 0.00 |
| 260.4 | A | 66, -9.26 | 1, -0.03 | 1, -0.02 |
| 265.1 | A | 71, -11.25* | 1, -0.05 | 0, -0.01 |
| 266.3 | A | 85, -12.65 | 1, -0.08 | 0, 0.00 |
| 268.1 | A | 77, -10.59* | 1, -0.07 | 1, -0.02 |
| 268.9 | A | 74, -10.76* | 1, -0.04 | 1, -0.03 |
| 274.6 | A | 91, -13.94 | 0, -0.02 | 0, -0.01 |
| 281.6 | A | 88, -13.98 | 1, -0.06 | 0, -0.01 |
| 286.8 | A | 90, -14.53 | 1, -0.04 | 0, -0.01 |
| 287.0 | A | 91, -14.97 | 1, -0.06 | 0, -0.01 |
| 293.0 | A | 84, -14.16 | 1, -0.04 | 0, -0.01 |
| 297.8 | A | 91, -15.32 | 1, -0.04 | 0, 0.00 |
| 298.6 | A | 91, -15.31 | 0, -0.02 | 0, 0.00 |
| 301.3 | A | 93, -16.01 | 0, -0.03 | 0, 0.00 |
| 306.5 | A | 91, -15.89 | 0, -0.02 | 0, -0.01 |
| 311.3 | A | 79, -13.88 | 0, -0.02 | 0, 0.00 |
| 315.8 | A | 90, -15.74 | 0, -0.01 | 0, -0.01 |
| 322.4 | A | 89, -16.38* | 0, -0.03 | 0, 0.00 |
| 323.0 | A | 90, -16.32* | 0, -0.03 | 0, -0.01 |
| 325.5 | A | 91, -16.72 | 0, -0.02 | 0, -0.01 |
| 341.1 | A | 92, -17.89 | 0, -0.02 | 0, -0.01 |
| 344.8 | A | 79, -15.35 | 0, -0.02 | 0, 0.00 |
| 350.6 | A | 86, -16.89 | 1, -0.05 | 0, -0.01 |
| 352.0 | A | 96, -19.52 | 0, -0.01 | 0, 0.00 |
| 355.2 | A | 94, -18.95 | 0, -0.01 | 0, 0.00 |
| 362.0 | A | 94, -19.45 | 0, -0.01 | 0, 0.00 |
| 367.3 | A | 95, -19.83 | 0, -0.01 | 0, 0.00 |
| 371.1 | A | 94, -19.84 | 0, -0.01 | 0, 0.00 |
| 379.5 | A | 92, -19.88 | 0, -0.01 | 0, 0.00 |
| 387.0 | A | 91, -20.07 | 0, -0.03 | 0, 0.00 |
| 396.6 | A | 91, -20.48 | 0, -0.02 | 0, 0.00 |
| 400.2 | A | 95, -21.68 | 0, -0.01 | 0, 0.00 |
| 405.2 | A | 88, -20.27 | 0, -0.01 | 0, 0.00 |
| 417.7 | A | 91, -22.10 | 0, -0.01 | 0, 0.00 |
| 419.4 | A | 96, -22.55 | 0, -0.01 | 0, 0.00 |
| 429.8 | A | 96, -23.61 | 0, 0.00 | 0, 0.00 |
| 434.3 | A | 98, -24.29 | 0, 0.00 | 0, 0.00 |
| 440.0 | A | 94, -23.68 | 0, 0.00 | 0, 0.00 |
| 441.8 | A | 96, -24.16 | 0, 0.00 | 0, 0.00 |
| 452.0 | A | 97, -25.11 | 0, -0.01 | 0, 0.00 |
| 457.9 | A | 98, -25.77 | 0, -0.01 | 0, 0.00 |
| 460.3 | A | 95, -25.08 | 0, 0.00 | 0, 0.00 |
| 465.6 | A | 95, -25.24 | 0, 0.00 | 0, 0.00 |
| 476.0 | A | 94, -25.72 | 0, 0.00 | 0, 0.00 |
| 477.3 | A | 96, -25.96 | 0, 0.00 | 0, 0.00 |
| 481.8 | A | 96, -26.36 | 0, 0.00 | 0, 0.00 |
| 485.9 | A | 95, -26.48 | 0, 0.00 | 0, 0.00 |
| 490.2 | A | 96, -26.88 | 0, 0.00 | 0, 0.00 |
| 493.8 | A | 96, -26.97 | 0, 0.00 | 0, 0.00 |
| 496.0 | A | 95, -26.83 | 0, 0.00 | 0, 0.00 |
| 527.6 | A | 95, -28.55 | 0, -0.01 | 0, 0.00 |
| 530.5 | A | 96, -28.94 | 0, -0.01 | 0, 0.00 |
| 535.8 | A | 97, -29.72 | 0, 0.00 | 0, 0.00 |
| 539.6 | A | 97, -29.91 | 0, -0.01 | 0, 0.00 |
| 548.3 | A | 93, -28.96 | 0, -0.01 | 0, 0.00 |
| 555.9 | A | 97, -30.64 | 0, -0.01 | 0, 0.00 |
| 569.9 | A | 97, -31.58 | 0, -0.01 | 0, 0.00 |
| 579.5 | A | 96, -31.76 | 0, 0.00 | 0, 0.00 |
| 580.3 | A | 96, -31.83 | 0, 0.00 | 0, 0.00 |
| 583.5 | A | 95, -31.63 | 0, 0.00 | 0, 0.00 |
| 586.8 | A | 97, -32.50 | 0, 0.00 | 0, 0.00 |
| 594.5 | A | 97, -32.83 | 0, 0.00 | 0, 0.00 |
| 599.0 | A | 97, -33.32 | 0, 0.00 | 0, 0.00 |
| 602.1 | A | 96, -33.08 | 0, 0.00 | 0, 0.00 |
| 603.9 | A | 98, -34.00 | 0, 0.00 | 0, 0.00 |
| 612.1 | A | 97, -34.07 | 0, 0.00 | 0, 0.00 |
| 620.5 | A | 98, -34.70 | 0, 0.00 | 0, 0.00 |
| 632.7 | A | 97, -34.98 | 0, 0.00 | 0, 0.00 |
| 641.9 | A | 98, -35.95 | 0, 0.00 | 0, 0.00 |
| 647.5 | A | 98, -36.11 | 0, 0.00 | 0, 0.00 |
| 660.6 | A | 98, -36.83 | 0, 0.00 | 0, 0.00 |
| 665.8 | A | 97, -37.08 | 0, 0.00 | 0, 0.00 |
| 682.4 | A | 97, -37.66 | 0, -0.01 | 0, 0.00 |
| 693.2 | A | 96, -38.19 | 0, 0.00 | 0, 0.00 |
| 715.8 | A | 96, -39.22 | 0, -0.01 | 0, 0.00 |
| 758.3 | A | 95, -41.22 | 0, -0.01 | 0, 0.00 |
| 767.2 | A | 95, -41.44 | 0, 0.00 | 0, 0.00 |
| 799.6 | A | 92, -42.14 | 0, 0.00 | 0, 0.00 |
| 813.1 | A | 94, -43.85 | 0, 0.00 | 0, 0.00 |
| 828.6 | A | 95, -44.76 | 0, 0.00 | 0, 0.00 |
| 851.7 | A | 97, -47.74 | 0, 0.00 | 0, 0.00 |
| 853.9 | A | 95, -46.27 | 0, 0.00 | 0, 0.00 |
| 859.6 | A | 99, -48.39 | 0, 0.00 | 0, 0.00 |
| 862.3 | A | 97, -47.71 | 0, 0.00 | 0, 0.00 |
| 873.0 | A | 98, -48.63 | 0, 0.00 | 0, 0.00 |
| 885.2 | A | 98, -49.49 | 0, 0.00 | 0, 0.00 |
| 907.5 | A | 97, -50.14 | 0, 0.00 | 0, 0.00 |
| 929.0 | A | 99, -52.39 | 0, 0.00 | 0, 0.00 |
| 944.1 | A | 98, -52.68 | 0, 0.00 | 0, 0.00 |
| 951.6 | A | 97, -53.00 | 0, 0.00 | 0, 0.00 |

For a small change of mass, or a mode that the element dominates, and unless the mode mixes with a near one of its own symmetry, a shift is close to ω[√(1 − s(1 − m/m′)) − 1], where m and m′ are the two masses and s is the element's share of the kinetic energy. That is exact for a diatomic molecule, and for any mode to first order in the change of mass. For the mode at 952 cm⁻¹ (A) with ¹⁸O that is 951.6 × [√(1 − 0.975 × 0.1111) − 1] = -53.02 cm⁻¹, against -53.00 from the whole matrix. The shifts are harmonic, and leave out the change of volume and the disorder of a mixture of isotopes.

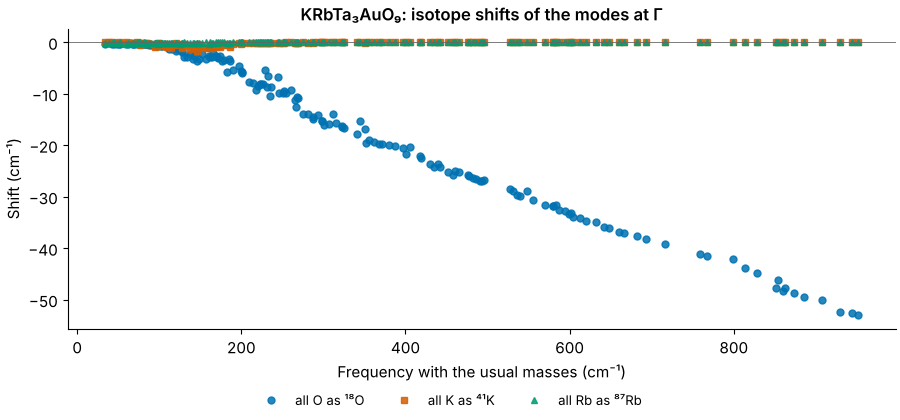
How far each real mode at Γ of ordering F1-8 (P1) moves when all atoms of one element are given another isotope's mass.
